# The orderings of Mg5Sn4O2F14 on framework F2

The nominal charges in Mg5Sn4O2F14 are Mg +2, Sn +2, O -2 and F -1. This lists ways in which its elements can be arranged on one framework, each relaxed, atoms and cell together. These energies come from a learned interatomic potential, not from DFT, and are for static structures at zero pressure.

Framework F2 was taken from state S69. In its cell of 50 atoms, O and F share sites, which gives 35960 arrangements. With the shared sites taken as alike it has space group P21/c, and 4 symmetry operations map the cell on itself. 566 distinct ones were relaxed. A lattice cluster expansion proposed most of them, by importance sampling, but every energy is the potential's own. In 261 the atoms left the framework as they relaxed.

The mean cell, in Å and degrees: a 5.406, b 9.955, c 12.786, α 90.4, β 91.8, γ 90.0
Its other atoms, in fractional coordinates:
Mg 0.994 0.854 0.547
Mg 0.493 0.646 0.545
Mg 0.497 0.354 0.452
Mg 0.996 0.147 0.448
Mg 0.497 0.995 0.496
Mg 0.997 0.495 0.503
Mg 0.250 0.157 0.233
Mg 0.746 0.341 0.237
Mg 0.744 0.834 0.766
Mg 0.245 0.666 0.768
Sn 0.223 0.112 0.752
Sn 0.728 0.404 0.756
Sn 0.742 0.904 0.247
Sn 0.254 0.605 0.247
Sn 0.248 0.894 0.015
Sn 0.750 0.614 0.008
Sn 0.260 0.383 0.004
Sn 0.753 0.117 0.007
The shared sites:
1 0.026 0.742 0.070
2 0.531 0.758 0.077
3 0.012 0.250 0.924
4 0.512 0.250 0.925
5 0.662 0.186 0.493
6 0.179 0.566 0.627
7 0.311 0.065 0.374
8 0.162 0.310 0.495
9 0.691 0.932 0.622
10 0.831 0.686 0.507
11 0.923 0.187 0.301
12 0.421 0.310 0.304
13 0.058 0.256 0.123
14 0.557 0.240 0.126
15 0.459 0.782 0.865
16 0.953 0.716 0.858
17 0.828 0.959 0.432
18 0.320 0.538 0.437
19 0.568 0.688 0.692
20 0.071 0.814 0.693
21 0.669 0.456 0.570
22 0.175 0.043 0.568
23 0.804 0.430 0.379
24 0.330 0.813 0.506
25 0.459 0.261 0.703
26 0.959 0.240 0.700
27 0.997 0.743 0.299
28 0.506 0.761 0.303
29 0.788 0.002 0.835
30 0.292 0.499 0.837
31 0.264 0.991 0.162
32 0.766 0.505 0.167

Each line gives the elements on the shared sites in that order, the space group before relaxing if it isn't P1, the number of arrangements that symmetry makes the same as this one, the relaxed volume in Å³/atom, and the energy in meV per atom above the lowest state of Mg5Sn4O2F14 that the search found. These are the 100 lowest of the 566, in no order.

O O O F F F F F F F F F F F F F F F F F F F F F F F F F F F O F, ×4, 13.78, +32.8
O F F F F F F F F F F F F F F O O F F F F F F F F F F F F O F F, ×4, 13.81, +54.5
F O F O F F F F F F F F O O F F F F F F F F F F F F F F F F F F, ×4, 13.53, +40.8
O F F O F F F F F F F F F O F F F F F F O F F F F F F F F F F F, ×4, 13.69, +36.1, left the framework
F F F O F F F F F F F F F O O O F F F F F F F F F F F F F F F F, ×4, 13.68, +44.7
O F O F F F F F F F F F F F F F F O F F F F F F F O F F F F F F, ×4, 13.76, +43.4
F F F O F F F F F F F F F F F O O F F F O F F F F F F F F F F F, ×4, 13.61, +49.8
O F F O F F F F F F F F F F F O F F F F F O F F F F F F F F F F, ×4, 13.66, +34.1
O F O O F F F F F F F F O F F F F F F F F F F F F F F F F F F F, ×4, 13.48, +32.6
O F F O F F F F F F F F F F F F F F F F O O F F F F F F F F F F, ×4, 13.68, +47.0
F O F O F F F F F F F F F O F F F F F F F F F F F F F F F F F O, ×4, 13.75, +42.9
O F F O F F F F F F F F F O F O F F F F F F F F F F F F F F F F, P21, ×2, 13.64, +33.1
O O F F F F F F F F F F F O O F F F F F F F F F F F F F F F F F, ×4, 13.65, +43.5
O O F O F F F F F F F F O F F F F F F F F F F F F F F F F F F F, ×4, 13.61, +26.6
F F O O F F F F F F F F F F F F F F F F F F F F F F F F O F O F, ×4, 13.80, +54.6
F O O F F F F F F F O F F O F F F F F F F F F F F F F F F F F F, ×4, 13.66, +54.0
F F O O F F F F F F F F F F F F O F F F F F F F F F F F F O F F, ×4, 13.69, +49.4
O F F O F F F F F F F F F F F F O F F F F F F F F F O F F F F F, ×4, 13.75, +45.2
F O O O F F F F F F F F F F F F F F F F F F F F F O F F F F F F, ×4, 13.68, +42.3
O O F F F F F F F F F F F O F F F F F O F F F F F F F F F F F F, ×4, 13.63, +49.2
F F F O F F F F F F F F F F O F F O F F F O F F F F F F F F F F, ×4, 13.94, +39.6, left the framework
O O F F F F F F F F F F F F F F O O F F F F F F F F F F F F F F, Pc, ×2, 13.75, +51.8
F O O O F F F F F F F F F F F F F O F F F F F F F F F F F F F F, ×4, 13.64, +21.5
F O O F F F F F F F F F O F F F F O F F F F F F F F F F F F F F, ×4, 13.68, +32.1
O F F F F F F F F F F F O F O F F F F F O F F F F F F F F F F F, ×4, 13.77, +53.0
F F F O F F F F F F F F F F F O F O F F F F F F F F F F O F F F, ×4, 13.76, +49.9
F F F O F F F F F F F F F O F O O F F F F F F F F F F F F F F F, ×4, 13.70, +45.2
F F F O F F F F F F F F F F F O F O F F F O F F F F F F F F F F, ×4, 13.71, +43.7
O F O O F F F F F F F F F F F F F F F F F F F F F F F O F F F F, ×4, 13.74, +31.1
F O O F F F F F F F F F F F F F F F F F F F F F F F F F O F O F, ×4, 13.75, +46.8
O O F F F F F F F F F F F F O O F F F F F F F F F F F F F F F F, Pc, ×2, 13.79, +49.1
O O F F F F F F F F F F F F F F F O F F F F F F F F O F F F F F, ×4, 13.88, +45.1, left the framework
F O O O F F F F F F F F F F F F F F F O F F F F F F F F F F F F, ×4, 13.57, +54.2
O F F F F F F F F F F F O O F F F F F F F O F F F F F F F F F F, ×4, 13.57, +48.2
O F O F F F F F F F F F F F F O F F F F F F F F F F O F F F F F, ×4, 13.87, +48.7
F F O F F F F F F F F F F F F O F F F F O F F F F O F F F F F F, ×4, 13.73, +46.3, left the framework
O F O O F F F F F F O F F F F F F F F F F F F F F F F F F F F F, ×4, 13.68, +39.9
O F F O F F F F F F F F F F F O F F F F F F F F F O F F F F F F, ×4, 13.67, +44.5
O F F O F F F F F F F F F F F F F O F F O F F F F F F F F F F F, ×4, 13.66, +35.4
O F O O F F F F F F F F F F F F F F F F F F F F F F F F F F O F, ×4, 13.68, +30.2
F O O O F F O F F F F F F F F F F F F F F F F F F F F F F F F F, ×4, 13.67, +46.9
O F F F F F F F F F F F O F F O F F F F F F F F F O F F F F F F, ×4, 13.94, +52.9, left the framework
O O O F F F F F F F F F F F F F F F F F F F F F F F F F F F F O, ×4, 13.74, +34.3
O F F O F F F F F F F F F F F O F F F F F F F F F F F F O F F F, ×4, 13.72, +40.3
O F F O F F F F F F F F F F F O F O F F F F F F F F F F F F F F, ×4, 13.71, +35.0
F F O O F F F F F F F F F F F F F F F F F O F F F F F O F F F F, ×4, 13.73, +52.4
F O F O F F F F F F F F F O F F F F F F F F F F F F F F F F O F, ×4, 13.67, +45.3
O F F F F F F F F F F F O F F F O F F F O F F F F F F F F F F F, ×4, 13.72, +47.0
O O O O F F F F F F F F F F F F F F F F F F F F F F F F F F F F, P21/c, ×1, 13.59, +10.0
F F F O F F F F F F F F F F O O O F F F F F F F F F F F F F F F, ×4, 13.61, +43.9
O O F F F F F F F F F F F F F F F F F F O O F F F F F F F F F F, Pc, ×2, 13.70, +37.0
F O O F F F F F F F F F F F O O F F F F F F F F F F F F F F F F, ×4, 13.61, +43.0
O F F O F F F F F F F F O F F F O F F F F F F F F F F F F F F F, ×4, 13.69, +36.5
O O F O F F F F F F F F F F F F F F F F F F F F O F F F F F F F, ×4, 13.68, +32.8
O O F O F F F F F F F F F O F F F F F F F F F F F F F F F F F F, ×4, 13.57, +22.5
O F O O F F O F F F F F F F F F F F F F F F F F F F F F F F F F, ×4, 13.72, +43.8
F O O O F F F F F F F F F F F F F F F F F F F F F F F F F F O F, ×4, 13.68, +29.9
F O F O F F F F F F F F F F F F F O F F O F F F F F F F F F F F, P-1, ×2, 13.68, +39.4
O F F O F F F F F F F F O F F F F O F F F F F F F F F F F F F F, ×4, 13.65, +36.7
O O F F F F F F F F F F O O F F F F F F F F F F F F F F F F F F, Pc, ×2, 13.69, +22.3
F O O F F F F F F F F O F F O F F F F F F F F F F F F F F F F F, ×4, 13.65, +54.5, left the framework
F O O F F F F F F F O F O F F F F F F F F F F F F F F F F F F F, ×4, 13.67, +49.0
F F O F F F F F F F F F O F F F F O F F F F F F F O F F F F F F, ×4, 13.81, +50.4
F O F O F F F F F F F F F F F F O O F F F F F F F F F F F F F F, ×4, 13.68, +44.3
F F F F F F F F F F F F F F F F O F F F F F F F F F O F F O O F, ×4, 13.56, +53.7, left the framework
O F O O F F F F F F F F F F F F F F F O F F F F F F F F F F F F, ×4, 13.57, +54.4
F O F O F F F F F F F F F F F O F F F F O F F F F F F F F F F F, ×4, 13.66, +42.3
F O F O F F F F F F F F F O F F F F F F F F F F F F O F F F F F, ×4, 13.80, +42.9
F F O F F F F F F F F F O F O F F F F F F O F F F F F F F F F F, ×4, 13.74, +47.9, left the framework
F F O F O F F F F F F F F F F O F F F F F F F F O F F F F F F F, ×4, 13.95, +54.2, left the framework
O F O F F F F F F F F F O F F F F F F F F O F F F F F F F F F F, ×4, 13.60, +44.5
O O O F F F F F F F F F F F F F O F F F F F F F F F F F F F F F, ×4, 13.66, +33.1
F O F O F F F F F F F F F F F F F O F F F F F F F F F F O F F F, ×4, 13.69, +41.5
F F O O F F F F F F F F F F F O F F F F F F F F F F F F O F F F, ×4, 13.96, +43.8
O F F F F F F F F F F F F O F O F F F F F O F F F F F F F F F F, ×4, 13.70, +45.6
F F O F F F F F F F F F O F F O F O F F F F F F F F F F F F F F, ×4, 13.68, +42.4
F O F O F F F F F F F F F F F F F O F F F F F F O F F F F F F F, ×4, 13.71, +44.2
O F F F F F F F F F F F F O F O F O F F F F F F F F F F F F F F, ×4, 13.70, +44.2
O F O F F F F F F F F F O F F F F O F F F F F F F F F F F F F F, ×4, 13.75, +31.6
O F O O F F F F F F F F F F F F F O F F F F F F F F F F F F F F, ×4, 13.64, +21.8
F O F O F F F F F F F F F F F F F O F F F O F F F F F F F F F F, ×4, 13.65, +35.1
O F F O F F F F F F F F F F O F F F F F F F F F F F F F F F F O, ×4, 13.72, +52.9
F F O O F F F F F F F F F F O F F O F F F F F F F F F F F F F F, ×4, 13.60, +38.1
F F O F F F F F F F F F O O F O F F F F F F F F F F F F F F F F, ×4, 13.81, +52.9
O F O O F F F F F F F F F F F F F F F F F F F F F O F F F F F F, ×4, 13.70, +42.1
F F O O F F F F F F F F F F O F F F F F F F F F F F F F O F F F, ×4, 13.95, +49.0
O F F F F F F F F F F F F F F O F F F F F O F F F F F F O F F F, ×4, 13.80, +52.7
F F O O F F F F F F F F F O F O F F F F F F F F F F F F F F F F, ×4, 13.85, +44.3
F O O F F F F F F F F F F F F F F F F F F F F F F F F O F O F F, ×4, 13.78, +49.7
F O F O F F F F F F F F F O F F F O F F F F F F F F F F F F F F, ×4, 13.71, +34.2
O F F F F F F F F F F F F F O O F F F F O F F F F F F F F F F F, ×4, 13.64, +51.5, left the framework
O F F O F F F F F F F F F F F F O F F F F F F F F F F O F F F F, ×4, 13.73, +49.3
O O F F F F F F F F F F O F F F F F F F O F F F F F F F F F F F, ×4, 13.61, +36.8
F F O O F F F F F F F F O F F F F F F F F F F F F F F O F F F F, ×4, 13.64, +51.4
F O F F F F F F F F F F O O F F F O F F F F F F F F F F F F F F, ×4, 13.73, +34.2
O F O F F F F F F F F F O F F F F F F F O F F F F F F F F F F F, ×4, 13.58, +42.9
O F O O F F F F F F F O F F F F F F F F F F F F F F F F F F F F, ×4, 13.64, +38.0
O F O O F F F F F F F F F F F F F F F F O F F F F F F F F F F F, ×4, 13.62, +35.8
O F O F F F F F F F F F O F F O F F F F F F F F F F F F F F F F, P-1, ×2, 13.55, +36.5
O O O F F F F F F F F F F F O F F F F F F F F F F F F F F F F F, ×4, 13.59, +33.8

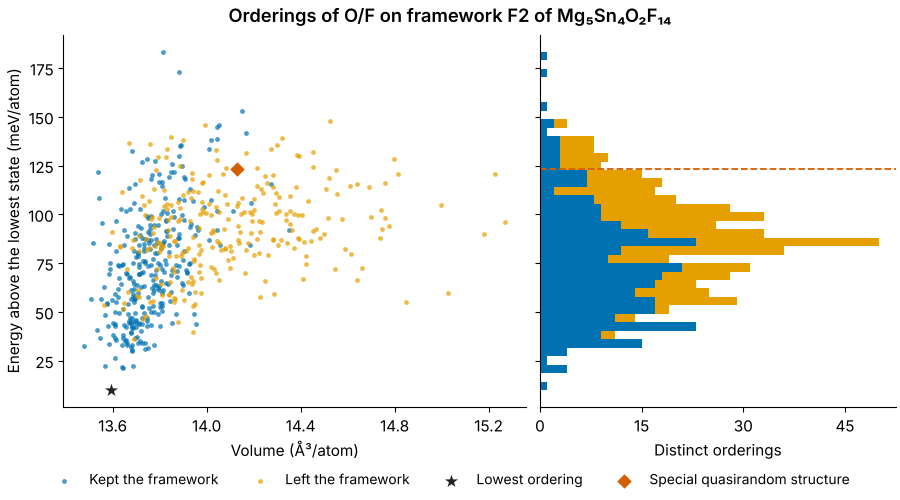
A sample of 566 orderings of O/F in the 50-atom cell of framework F2, weighted towards low energies, lies from +10.0 to +183.4 meV/atom once relaxed. The special quasirandom structure lies at +123.1. In 261 the atoms left the framework.
